# Molecular dynamics: survival, melting and thermal motion: Ba4Ti3Si3, polymorph S13 (part 2 of 2)

Calculated in a learned interatomic potential, except where DFT or a functional is named.

Ba4Ti3Si3 is treated as an alloy, with no charges.

## Thermal motion

U is the variance of an atom's position along one direction, for the atoms that kept to one site, with their mean position over each picosecond within 1 Å of it, and B = 8π²U is the thermal factor that diffraction would measure. Their errors are from the scatter among copies of one site, and from how far the run was off its temperature, and are doubled, since the copies don't move independently. The counts and the furthest move compare an atom's mean position in the last picosecond with that in the first, so they leave out vibration and fast turning. D is a sixth of the slope of the mean squared displacement, between a tenth and four tenths of the run. It is resolved if it's over three times its error, from resampling the atoms, and ten atoms went beyond 2 Å, or if it's over twice its error and five went beyond 6 Å. The element then diffuses if two went beyond 6 Å, and otherwise D is an upper limit. Short of that, it changes place if any atom went beyond 2 Å, and strays if over a quarter of its atoms didn't keep to one site. Otherwise it vibrates, off its site if half its atoms ended over 0.5 Å from any.

| T (K) | Element | Atoms | Kept one site | Median from a site (Å) | U (Å²) | B (Å²) | Over 2 Å | Over 6 Å | Furthest (Å) | D (cm²/s) | Verdict |
| --- | --- | --- | --- | --- | --- | --- | --- | --- | --- | --- | --- |
| 300 | Si | 72 | 72 | 0.05 | 0.0137 ± 0.0008 | 1.08 ± 0.06 | 0 | 0 | 0.7 | not resolved | vibrates |
| 300 | Ti | 72 | 72 | 0.03 | 0.0073 ± 0.0004 | 0.58 ± 0.03 | 0 | 0 | 0.1 | not resolved | vibrates |
| 300 | Ba | 96 | 96 | 0.11 | 0.0291 ± 0.0016 | 2.30 ± 0.13 | 0 | 0 | 0.7 | not resolved | vibrates |
| 675 | Si | 72 | 68 | 0.10 | 0.0302 ± 0.0011 | 2.38 ± 0.08 | 0 | 0 | 1.0 | not resolved | vibrates |
| 675 | Ti | 72 | 72 | 0.08 | 0.0165 ± 0.0002 | 1.30 ± 0.02 | 0 | 0 | 0.4 | not resolved | vibrates |
| 675 | Ba | 96 | 94 | 0.23 | 0.0686 ± 0.0013 | 5.42 ± 0.10 | 0 | 0 | 0.8 | not resolved | vibrates |
| 1050 | Si | 72 | 49 | 0.21 | 0.0367 ± 0.0011 | 2.90 ± 0.09 | 15 | 3 | 11.1 | 3.29e-6 ± 1.02e-6 | diffuses |
| 1050 | Ti | 72 | 72 | 0.15 | 0.0352 ± 0.0010 | 2.78 ± 0.08 | 0 | 0 | 0.4 | not resolved | vibrates |
| 1050 | Ba | 96 | 29 | 1.16 | 0.0830 ± 0.0040 | 6.55 ± 0.31 | 59 | 17 | 13.6 | 8.53e-6 ± 1.15e-6 | diffuses |
| 1400 | Si | 72 | 48 | 0.23 | 0.0491 ± 0.0026 | 3.87 ± 0.21 | 18 | 7 | 20.8 | 6.09e-6 ± 1.63e-6 | diffuses |
| 1400 | Ti | 72 | 72 | 0.18 | 0.0490 ± 0.0026 | 3.87 ± 0.21 | 0 | 0 | 0.7 | not resolved | vibrates |
| 1400 | Ba | 96 | 24 | 1.16 | 0.1131 ± 0.0069 | 8.93 ± 0.55 | 62 | 42 | 20.6 | 2.08e-5 ± 2.29e-6 | diffuses |
| 1775 | Si | 72 | 48 | 0.38 | 0.0726 ± 0.0018 | 5.73 ± 0.14 | 23 | 19 | 18.4 | 1.73e-5 ± 3.55e-6 | diffuses |
| 1775 | Ti | 72 | 71 | 0.26 | 0.0707 ± 0.0013 | 5.58 ± 0.10 | 0 | 0 | 0.5 | not resolved | vibrates |
| 1775 | Ba | 96 | 13 | 1.37 | 0.1395 ± 0.0075 | 11.01 ± 0.59 | 69 | 62 | 27.1 | 4.97e-5 ± 4.88e-6 | diffuses |

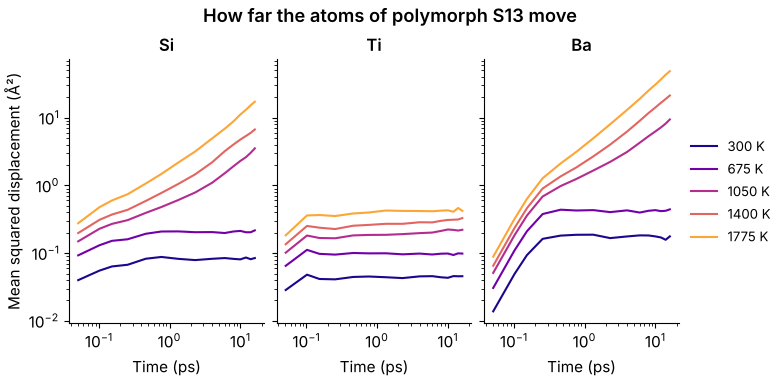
Each element's mean squared displacement against time in polymorph S13, with no defects put in. A level line is bounded motion, such as vibration or a group's turning, and one that keeps rising is hopping, diffusion or the sliding of layers or chains.

## Radial distributions

g(r) is the density of one element's atoms at a distance r from another's, over their mean density. It was gathered in the mean cell in steps of 0.05 Å, and is printed in steps of 0.1 Å from the first that isn't empty.

At 300 K:

| r (Å) | Si–Si | Si–Ti | Si–Ba | Ti–Ti | Ti–Ba | Ba–Ba |
| --- | --- | --- | --- | --- | --- | --- |
| 2.25 | 0.08 | 0 | 0 | 0 | 0 | 0 |
| 2.35 | 1.71 | 0.03 | 0 | 0 | 0 | 0 |
| 2.45 | 3.06 | 1.93 | 0 | 0 | 0 | 0 |
| 2.55 | 1.20 | 14.47 | 0 | 0.06 | 0 | 0 |
| 2.65 | 0.36 | 22.97 | 0 | 1.13 | 0 | 0 |
| 2.75 | 0.58 | 12.76 | 0 | 4.37 | 0 | 0 |
| 2.85 | 0.74 | 3.26 | 0 | 6.68 | 0 | 0 |
| 2.95 | 0.63 | 0.48 | 0.07 | 9.04 | 0 | 0 |
| 3.05 | 0.66 | 0.07 | 0.53 | 11.79 | 0.02 | 0 |
| 3.15 | 0.75 | 0 | 2.14 | 9.98 | 0.05 | 0 |
| 3.25 | 0.97 | 0 | 3.50 | 6.60 | 0.19 | 0 |
| 3.35 | 0.74 | 0 | 3.56 | 3.65 | 0.43 | 0.03 |
| 3.45 | 0.34 | 0.01 | 2.40 | 1.36 | 0.90 | 0.23 |
| 3.55 | 0.09 | 0.01 | 1.48 | 0.31 | 1.25 | 0.52 |
| 3.65 | 0.21 | 0.05 | 0.96 | 0.06 | 1.46 | 0.92 |
| 3.75 | 1.24 | 0.09 | 0.78 | 0.04 | 1.38 | 1.30 |
| 3.85 | 3.70 | 0.14 | 0.70 | 0.13 | 1.45 | 1.78 |
| 3.95 | 6.17 | 0.16 | 0.69 | 0.22 | 1.24 | 2.44 |
| 4.05 | 7.00 | 0.18 | 0.56 | 0.54 | 0.96 | 3.04 |
| 4.15 | 3.71 | 0.28 | 0.44 | 1.11 | 0.55 | 3.57 |
| 4.25 | 1.53 | 0.58 | 0.38 | 1.80 | 0.32 | 3.90 |
| 4.35 | 0.83 | 0.89 | 0.38 | 1.89 | 0.20 | 3.81 |
| 4.45 | 0.74 | 1.35 | 0.33 | 1.70 | 0.11 | 3.14 |
| 4.55 | 0.71 | 1.86 | 0.35 | 1.57 | 0.12 | 2.30 |
| 4.65 | 0.52 | 2.52 | 0.40 | 2.43 | 0.15 | 1.70 |
| 4.75 | 0.28 | 2.93 | 0.37 | 4.38 | 0.19 | 1.28 |
| 4.85 | 0.27 | 2.85 | 0.41 | 5.90 | 0.25 | 0.85 |
| 4.95 | 0.65 | 2.28 | 0.39 | 5.84 | 0.26 | 0.71 |
| 5.05 | 2.16 | 2.14 | 0.41 | 4.03 | 0.30 | 0.53 |
| 5.15 | 3.43 | 2.29 | 0.49 | 1.84 | 0.38 | 0.43 |
| 5.25 | 3.16 | 2.48 | 0.73 | 0.51 | 0.60 | 0.39 |
| 5.35 | 1.93 | 2.98 | 0.84 | 0.14 | 0.94 | 0.35 |
| 5.45 | 0.97 | 2.87 | 0.92 | 0.02 | 1.30 | 0.36 |
| 5.55 | 0.52 | 2.55 | 1.01 | 0.02 | 1.55 | 0.35 |
| 5.65 | 0.30 | 1.97 | 1.05 | 0.15 | 1.66 | 0.42 |
| 5.75 | 0.24 | 1.38 | 1.06 | 0.55 | 1.42 | 0.49 |
| 5.85 | 0.18 | 0.76 | 0.90 | 1.40 | 1.01 | 0.57 |
| 5.95 | 0.24 | 0.34 | 0.74 | 2.17 | 0.75 | 0.71 |

At 675 K:

| r (Å) | Si–Si | Si–Ti | Si–Ba | Ti–Ti | Ti–Ba | Ba–Ba |
| --- | --- | --- | --- | --- | --- | --- |
| 2.15 | 0.01 | 0 | 0 | 0 | 0 | 0 |
| 2.25 | 0.38 | 0.02 | 0 | 0 | 0 | 0 |
| 2.35 | 1.74 | 0.39 | 0 | 0 | 0 | 0 |
| 2.45 | 1.98 | 4.41 | 0 | 0.02 | 0 | 0 |
| 2.55 | 1.43 | 13.73 | 0 | 0.47 | 0 | 0 |
| 2.65 | 0.82 | 17.79 | 0 | 1.74 | 0 | 0 |
| 2.75 | 0.59 | 12.40 | 0 | 4.20 | 0 | 0 |
| 2.85 | 0.63 | 5.31 | 0.05 | 6.95 | 0 | 0 |
| 2.95 | 0.74 | 1.77 | 0.28 | 8.95 | 0.01 | 0 |
| 3.05 | 0.81 | 0.53 | 0.91 | 9.61 | 0.03 | 0 |
| 3.15 | 0.85 | 0.13 | 2.03 | 9.36 | 0.11 | 0.01 |
| 3.25 | 0.64 | 0.03 | 2.78 | 6.98 | 0.23 | 0.05 |
| 3.35 | 0.53 | 0.02 | 2.86 | 3.93 | 0.47 | 0.17 |
| 3.45 | 0.45 | 0.02 | 2.40 | 2.14 | 0.75 | 0.40 |
| 3.55 | 0.37 | 0.02 | 1.78 | 0.83 | 1.02 | 0.65 |
| 3.65 | 0.71 | 0.05 | 1.16 | 0.36 | 1.34 | 1.06 |
| 3.75 | 1.68 | 0.06 | 0.95 | 0.18 | 1.38 | 1.43 |
| 3.85 | 3.54 | 0.09 | 0.80 | 0.22 | 1.39 | 1.97 |
| 3.95 | 5.24 | 0.11 | 0.63 | 0.29 | 1.20 | 2.37 |
| 4.05 | 5.46 | 0.18 | 0.60 | 0.54 | 0.93 | 2.87 |
| 4.15 | 4.30 | 0.31 | 0.48 | 1.08 | 0.66 | 3.08 |
| 4.25 | 2.26 | 0.57 | 0.43 | 1.43 | 0.45 | 3.26 |
| 4.35 | 1.13 | 0.95 | 0.42 | 1.72 | 0.29 | 3.16 |
| 4.45 | 0.83 | 1.36 | 0.36 | 1.81 | 0.22 | 2.81 |
| 4.55 | 0.63 | 1.94 | 0.39 | 2.01 | 0.16 | 2.27 |
| 4.65 | 0.52 | 2.38 | 0.35 | 2.69 | 0.16 | 1.93 |
| 4.75 | 0.50 | 2.69 | 0.38 | 4.08 | 0.19 | 1.46 |
| 4.85 | 0.53 | 2.72 | 0.36 | 5.19 | 0.20 | 1.18 |
| 4.95 | 1.00 | 2.41 | 0.44 | 5.23 | 0.23 | 0.93 |
| 5.05 | 1.94 | 2.26 | 0.47 | 4.01 | 0.31 | 0.70 |
| 5.15 | 2.66 | 2.34 | 0.54 | 2.43 | 0.43 | 0.57 |
| 5.25 | 2.67 | 2.53 | 0.63 | 1.06 | 0.60 | 0.46 |
| 5.35 | 1.93 | 2.78 | 0.77 | 0.42 | 0.92 | 0.47 |
| 5.45 | 1.30 | 2.81 | 0.88 | 0.16 | 1.16 | 0.45 |
| 5.55 | 0.74 | 2.51 | 1.01 | 0.12 | 1.41 | 0.45 |
| 5.65 | 0.52 | 2.02 | 0.99 | 0.25 | 1.47 | 0.45 |
| 5.75 | 0.36 | 1.50 | 0.99 | 0.59 | 1.37 | 0.51 |
| 5.85 | 0.33 | 0.91 | 0.88 | 1.19 | 1.08 | 0.57 |
| 5.95 | 0.35 | 0.55 | 0.84 | 1.88 | 0.88 | 0.64 |

At 1050 K:

| r (Å) | Si–Si | Si–Ti | Si–Ba | Ti–Ti | Ti–Ba | Ba–Ba |
| --- | --- | --- | --- | --- | --- | --- |
| 2.15 | 0.03 | 0.01 | 0 | 0 | 0 | 0 |
| 2.25 | 0.52 | 0.05 | 0 | 0.01 | 0 | 0 |
| 2.35 | 1.21 | 1.32 | 0 | 0.03 | 0 | 0 |
| 2.45 | 1.50 | 6.48 | 0 | 0.25 | 0 | 0 |
| 2.55 | 1.43 | 13.58 | 0 | 0.89 | 0 | 0 |
| 2.65 | 1.03 | 15.30 | 0 | 2.47 | 0 | 0 |
| 2.75 | 0.98 | 11.51 | 0.03 | 4.94 | 0 | 0 |
| 2.85 | 0.91 | 6.40 | 0.18 | 7.14 | 0.01 | 0 |
| 2.95 | 0.91 | 2.94 | 0.60 | 9.09 | 0.05 | 0 |
| 3.05 | 0.80 | 1.18 | 1.28 | 9.64 | 0.08 | 0 |
| 3.15 | 0.85 | 0.49 | 2.08 | 8.57 | 0.19 | 0.03 |
| 3.25 | 0.70 | 0.26 | 2.68 | 6.78 | 0.32 | 0.08 |
| 3.35 | 0.56 | 0.14 | 2.49 | 4.27 | 0.52 | 0.19 |
| 3.45 | 0.59 | 0.10 | 2.21 | 2.48 | 0.71 | 0.45 |
| 3.55 | 0.80 | 0.09 | 1.67 | 1.25 | 1.02 | 0.76 |
| 3.65 | 1.30 | 0.07 | 1.41 | 0.78 | 1.07 | 1.17 |
| 3.75 | 2.55 | 0.06 | 0.96 | 0.38 | 1.26 | 1.48 |
| 3.85 | 3.81 | 0.06 | 0.86 | 0.31 | 1.26 | 1.78 |
| 3.95 | 4.88 | 0.09 | 0.61 | 0.45 | 1.12 | 2.08 |
| 4.05 | 4.94 | 0.17 | 0.57 | 0.68 | 0.98 | 2.43 |
| 4.15 | 3.72 | 0.33 | 0.48 | 1.05 | 0.67 | 2.55 |
| 4.25 | 2.47 | 0.66 | 0.41 | 1.43 | 0.59 | 2.60 |
| 4.35 | 1.53 | 1.08 | 0.34 | 1.67 | 0.39 | 2.43 |
| 4.45 | 1.01 | 1.64 | 0.33 | 1.90 | 0.33 | 2.40 |
| 4.55 | 0.81 | 2.08 | 0.30 | 2.25 | 0.24 | 2.09 |
| 4.65 | 0.62 | 2.47 | 0.28 | 3.20 | 0.24 | 1.81 |
| 4.75 | 0.73 | 2.67 | 0.29 | 4.28 | 0.19 | 1.62 |
| 4.85 | 0.97 | 2.68 | 0.30 | 5.06 | 0.19 | 1.32 |
| 4.95 | 1.39 | 2.57 | 0.31 | 4.92 | 0.26 | 1.21 |
| 5.05 | 2.08 | 2.50 | 0.44 | 3.83 | 0.35 | 1.07 |
| 5.15 | 2.38 | 2.53 | 0.52 | 2.64 | 0.49 | 0.94 |
| 5.25 | 2.56 | 2.74 | 0.64 | 1.41 | 0.66 | 0.80 |
| 5.35 | 2.06 | 2.90 | 0.77 | 0.74 | 0.91 | 0.83 |
| 5.45 | 1.61 | 2.88 | 0.86 | 0.32 | 1.13 | 0.70 |
| 5.55 | 1.14 | 2.56 | 0.89 | 0.29 | 1.28 | 0.67 |
| 5.65 | 0.88 | 2.12 | 0.94 | 0.43 | 1.28 | 0.70 |
| 5.75 | 0.64 | 1.59 | 0.99 | 0.80 | 1.27 | 0.69 |
| 5.85 | 0.66 | 1.08 | 0.91 | 1.33 | 1.11 | 0.68 |
| 5.95 | 0.52 | 0.79 | 0.86 | 1.91 | 0.94 | 0.68 |

At 1400 K:

| r (Å) | Si–Si | Si–Ti | Si–Ba | Ti–Ti | Ti–Ba | Ba–Ba |
| --- | --- | --- | --- | --- | --- | --- |
| 2.05 | 0.06 | 0 | 0 | 0 | 0 | 0 |
| 2.15 | 0.14 | 0.02 | 0 | 0 | 0 | 0 |
| 2.25 | 0.61 | 0.22 | 0 | 0.02 | 0 | 0 |
| 2.35 | 1.16 | 2.06 | 0 | 0.08 | 0 | 0 |
| 2.45 | 1.32 | 7.06 | 0 | 0.47 | 0 | 0 |
| 2.55 | 1.14 | 12.56 | 0 | 1.23 | 0 | 0 |
| 2.65 | 0.88 | 13.50 | 0 | 2.78 | 0 | 0 |
| 2.75 | 0.94 | 11.03 | 0.08 | 4.98 | 0.01 | 0 |
| 2.85 | 0.81 | 6.77 | 0.29 | 7.02 | 0.03 | 0 |
| 2.95 | 0.78 | 3.60 | 0.78 | 8.28 | 0.04 | 0 |
| 3.05 | 0.75 | 1.87 | 1.54 | 8.90 | 0.12 | 0.02 |
| 3.15 | 0.75 | 0.90 | 2.02 | 8.24 | 0.20 | 0.05 |
| 3.25 | 0.78 | 0.45 | 2.21 | 6.63 | 0.34 | 0.18 |
| 3.35 | 0.72 | 0.24 | 2.37 | 4.47 | 0.55 | 0.32 |
| 3.45 | 0.79 | 0.15 | 1.99 | 3.17 | 0.68 | 0.54 |
| 3.55 | 0.99 | 0.10 | 1.72 | 1.88 | 0.95 | 0.82 |
| 3.65 | 1.60 | 0.08 | 1.35 | 1.00 | 1.09 | 1.13 |
| 3.75 | 2.72 | 0.07 | 1.09 | 0.65 | 1.15 | 1.41 |
| 3.85 | 3.59 | 0.09 | 0.87 | 0.49 | 1.11 | 1.81 |
| 3.95 | 4.29 | 0.11 | 0.70 | 0.58 | 1.07 | 2.04 |
| 4.05 | 4.41 | 0.21 | 0.58 | 0.79 | 0.89 | 2.18 |
| 4.15 | 3.83 | 0.43 | 0.48 | 0.94 | 0.77 | 2.37 |
| 4.25 | 2.86 | 0.70 | 0.39 | 1.29 | 0.63 | 2.36 |
| 4.35 | 1.97 | 1.09 | 0.36 | 1.56 | 0.52 | 2.38 |
| 4.45 | 1.24 | 1.53 | 0.36 | 1.81 | 0.42 | 2.15 |
| 4.55 | 0.97 | 1.95 | 0.32 | 2.34 | 0.29 | 2.07 |
| 4.65 | 0.78 | 2.32 | 0.32 | 3.18 | 0.26 | 1.80 |
| 4.75 | 0.78 | 2.47 | 0.31 | 4.09 | 0.26 | 1.59 |
| 4.85 | 1.09 | 2.60 | 0.33 | 4.77 | 0.25 | 1.55 |
| 4.95 | 1.50 | 2.57 | 0.38 | 4.66 | 0.29 | 1.27 |
| 5.05 | 2.00 | 2.61 | 0.45 | 3.84 | 0.39 | 1.10 |
| 5.15 | 2.23 | 2.70 | 0.53 | 2.80 | 0.49 | 1.00 |
| 5.25 | 2.24 | 2.71 | 0.65 | 1.81 | 0.69 | 0.89 |
| 5.35 | 1.94 | 2.89 | 0.70 | 1.06 | 0.86 | 0.79 |
| 5.45 | 1.68 | 2.80 | 0.83 | 0.60 | 0.99 | 0.78 |
| 5.55 | 1.21 | 2.56 | 0.84 | 0.50 | 1.21 | 0.74 |
| 5.65 | 0.93 | 2.21 | 0.90 | 0.54 | 1.20 | 0.72 |
| 5.75 | 0.69 | 1.65 | 0.88 | 0.85 | 1.16 | 0.68 |
| 5.85 | 0.60 | 1.27 | 0.89 | 1.26 | 1.10 | 0.67 |
| 5.95 | 0.52 | 1.05 | 0.90 | 1.64 | 1.00 | 0.75 |

At 1775 K:

| r (Å) | Si–Si | Si–Ti | Si–Ba | Ti–Ti | Ti–Ba | Ba–Ba |
| --- | --- | --- | --- | --- | --- | --- |
| 2.05 | 0.01 | 0.01 | 0 | 0 | 0 | 0 |
| 2.15 | 0.19 | 0.09 | 0 | 0.01 | 0 | 0 |
| 2.25 | 0.51 | 0.71 | 0 | 0.05 | 0 | 0 |
| 2.35 | 0.88 | 3.13 | 0 | 0.25 | 0 | 0 |
| 2.45 | 0.95 | 6.77 | 0 | 0.83 | 0 | 0 |
| 2.55 | 0.85 | 10.62 | 0 | 1.93 | 0 | 0 |
| 2.65 | 0.72 | 11.40 | 0.02 | 3.32 | 0.01 | 0 |
| 2.75 | 0.74 | 9.75 | 0.14 | 5.19 | 0.02 | 0 |
| 2.85 | 0.66 | 6.65 | 0.47 | 6.89 | 0.02 | 0 |
| 2.95 | 0.62 | 4.34 | 0.93 | 8.11 | 0.09 | 0.01 |
| 3.05 | 0.62 | 2.46 | 1.59 | 7.87 | 0.13 | 0.05 |
| 3.15 | 0.54 | 1.48 | 1.97 | 7.33 | 0.27 | 0.14 |
| 3.25 | 0.79 | 0.95 | 2.23 | 6.04 | 0.36 | 0.29 |
| 3.35 | 0.78 | 0.43 | 2.20 | 4.51 | 0.53 | 0.47 |
| 3.45 | 0.94 | 0.30 | 1.93 | 3.49 | 0.70 | 0.72 |
| 3.55 | 1.27 | 0.18 | 1.61 | 2.46 | 0.85 | 0.88 |
| 3.65 | 1.76 | 0.16 | 1.34 | 1.69 | 0.94 | 1.22 |
| 3.75 | 2.30 | 0.11 | 1.19 | 1.11 | 0.98 | 1.44 |
| 3.85 | 3.08 | 0.13 | 0.93 | 0.88 | 0.95 | 1.61 |
| 3.95 | 3.71 | 0.17 | 0.77 | 0.80 | 0.99 | 1.88 |
| 4.05 | 3.58 | 0.25 | 0.67 | 0.75 | 0.91 | 2.12 |
| 4.15 | 3.19 | 0.39 | 0.58 | 1.10 | 0.74 | 2.24 |
| 4.25 | 2.73 | 0.66 | 0.51 | 1.24 | 0.69 | 2.09 |
| 4.35 | 1.96 | 1.04 | 0.46 | 1.57 | 0.60 | 2.05 |
| 4.45 | 1.72 | 1.31 | 0.45 | 1.95 | 0.51 | 1.99 |
| 4.55 | 1.23 | 1.60 | 0.41 | 2.54 | 0.38 | 1.92 |
| 4.65 | 1.01 | 1.95 | 0.43 | 3.26 | 0.41 | 1.80 |
| 4.75 | 0.92 | 2.27 | 0.40 | 3.89 | 0.31 | 1.54 |
| 4.85 | 1.17 | 2.33 | 0.41 | 4.16 | 0.32 | 1.43 |
| 4.95 | 1.33 | 2.53 | 0.45 | 4.02 | 0.37 | 1.27 |
| 5.05 | 1.51 | 2.65 | 0.45 | 3.74 | 0.45 | 1.16 |
| 5.15 | 1.63 | 2.60 | 0.53 | 2.90 | 0.52 | 1.08 |
| 5.25 | 1.86 | 2.64 | 0.60 | 2.07 | 0.61 | 0.99 |
| 5.35 | 1.68 | 2.69 | 0.70 | 1.51 | 0.79 | 0.92 |
| 5.45 | 1.45 | 2.58 | 0.75 | 1.15 | 0.94 | 0.81 |
| 5.55 | 1.15 | 2.31 | 0.76 | 0.91 | 1.02 | 0.79 |
| 5.65 | 1.03 | 2.04 | 0.86 | 0.87 | 1.08 | 0.77 |
| 5.75 | 0.83 | 1.75 | 0.90 | 1.03 | 1.10 | 0.81 |
| 5.85 | 0.66 | 1.51 | 0.86 | 1.18 | 1.03 | 0.77 |
| 5.95 | 0.60 | 1.20 | 0.89 | 1.48 | 1.04 | 0.73 |

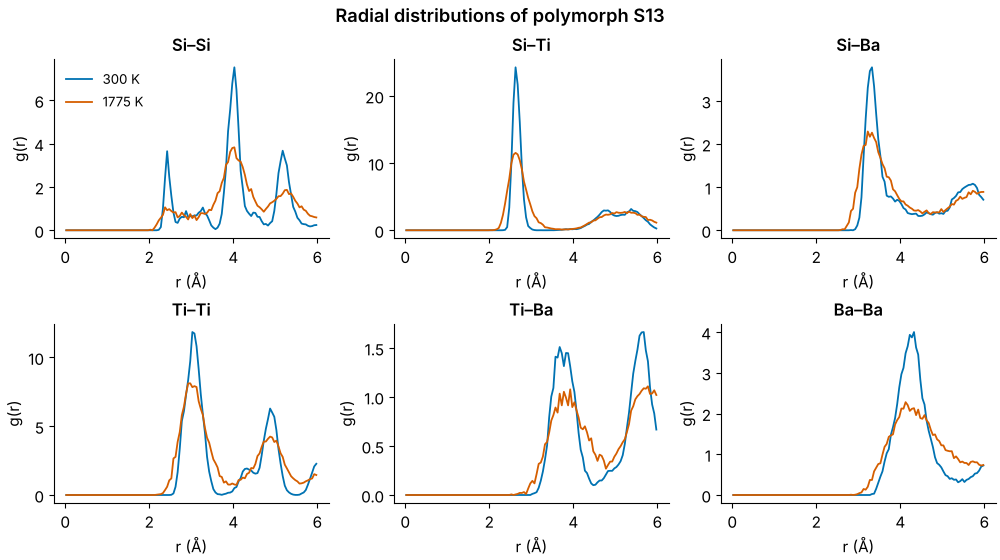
The radial distribution of each pair of elements in polymorph S13, at 300 and 1775 K.

The number of neighbours is the integral of 4πr²ρ g(r) out to the minimum after the first peak, on the finer steps. A peak under 0.8 doesn't count, and a pair is left out unless g(r), smoothed, then falls to under 1 and under 0.6 of the peak within the range gathered.

| T (K) | Pair | Peak (Å) | Height | Minimum (Å) | Of the second round the first | Of the first round the second |
| --- | --- | --- | --- | --- | --- | --- |
| 300 | Si–Si | 2.43 | 3.6 | 2.70 | 0.47 | 0.47 |
| 675 | Si–Si | 2.48 | 2.1 | 3.55 | 1.08 | 1.08 |
| 1050 | Si–Si | 2.48 | 1.6 | 3.40 | 0.98 | 0.98 |
| 1400 | Si–Si | 2.43 | 1.3 | 3.05 | 0.61 | 0.61 |
| 1775 | Si–Si | 4.03 | 3.8 | 4.75 | 5.81 | 5.81 |
| 300 | Si–Ti | 2.62 | 24.3 | 3.35 | 4.78 | 4.78 |
| 675 | Si–Ti | 2.62 | 18.6 | 3.40 | 4.78 | 4.78 |
| 1050 | Si–Ti | 2.62 | 16.1 | 3.80 | 4.85 | 4.85 |
| 1400 | Si–Ti | 2.62 | 13.5 | 3.75 | 4.83 | 4.83 |
| 1775 | Si–Ti | 2.62 | 11.5 | 3.80 | 4.66 | 4.66 |
| 300 | Si–Ba | 3.33 | 3.8 | 4.50 | 3.76 | 2.82 |
| 675 | Si–Ba | 3.28 | 3.0 | 4.70 | 3.98 | 2.98 |
| 1050 | Si–Ba | 3.28 | 2.7 | 4.70 | 3.72 | 2.79 |
| 1400 | Si–Ba | 3.33 | 2.5 | 4.75 | 3.70 | 2.77 |
| 1775 | Si–Ba | 3.23 | 2.3 | 4.75 | 3.81 | 2.86 |
| 300 | Ti–Ti | 3.03 | 11.8 | 3.75 | 6.22 | 6.22 |
| 675 | Ti–Ti | 3.08 | 9.8 | 3.80 | 6.24 | 6.24 |
| 1050 | Ti–Ti | 3.08 | 10.0 | 3.85 | 6.26 | 6.26 |
| 1400 | Ti–Ti | 3.03 | 9.2 | 3.90 | 6.30 | 6.30 |
| 1775 | Ti–Ti | 2.98 | 8.1 | 4.00 | 6.43 | 6.43 |
| 300 | Ti–Ba | 3.68 | 1.5 | 4.55 | 2.44 | 1.83 |
| 675 | Ti–Ba | 3.88 | 1.5 | 4.65 | 2.49 | 1.87 |
| 1050 | Ti–Ba | 3.88 | 1.3 | 4.80 | 2.53 | 1.90 |
| 1400 | Ti–Ba | 3.73 | 1.2 | 4.80 | 2.52 | 1.89 |
| 1775 | Ti–Ba | 3.78 | 1.1 | 4.85 | 2.53 | 1.89 |
| 300 | Ba–Ba | 4.33 | 4.0 | 5.45 | 10.03 | 10.03 |
| 675 | Ba–Ba | 4.23 | 3.3 | 5.55 | 10.16 | 10.16 |
| 1050 | Ba–Ba | 4.28 | 2.7 | 5.80 | 10.53 | 10.53 |
| 1400 | Ba–Ba | 4.23 | 2.4 | 5.80 | 10.28 | 10.28 |

## Vibrational spectra

Each element's spectrum is the power of the Fourier transform of its velocities, in overlapping windows of 4 ps, with the frequencies corrected for the time step. For comparison the 720 harmonic modes of the same box were found at 0 K by finite displacements, up to 12.3 THz, and none is imaginary beyond 0.3i THz. The difference between the two is from expansion and anharmonic motion.

The spectrum of Si in 1/THz, smoothed by a Gaussian of σ = 0.15 THz, up to 14.1 THz and without the empty rows:

| THz | Harmonic | 300 K | 675 K | 1050 K | 1400 K | 1775 K |
| --- | --- | --- | --- | --- | --- | --- |
| 0.12 | 0.003 | 0.002 | 0.002 | 0.007 | 0.010 | 0.017 |
| 0.38 | 0.004 | 0.006 | 0.005 | 0.011 | 0.014 | 0.021 |
| 0.62 | 0.010 | 0.010 | 0.010 | 0.015 | 0.018 | 0.025 |
| 0.88 | 0.013 | 0.013 | 0.015 | 0.019 | 0.021 | 0.029 |
| 1.12 | 0.015 | 0.015 | 0.017 | 0.023 | 0.025 | 0.033 |
| 1.38 | 0.017 | 0.018 | 0.020 | 0.026 | 0.029 | 0.038 |
| 1.62 | 0.021 | 0.022 | 0.023 | 0.028 | 0.033 | 0.043 |
| 1.88 | 0.022 | 0.023 | 0.027 | 0.032 | 0.037 | 0.048 |
| 2.12 | 0.027 | 0.026 | 0.031 | 0.035 | 0.041 | 0.052 |
| 2.38 | 0.037 | 0.030 | 0.036 | 0.039 | 0.044 | 0.058 |
| 2.62 | 0.044 | 0.036 | 0.041 | 0.044 | 0.049 | 0.065 |
| 2.88 | 0.035 | 0.046 | 0.047 | 0.051 | 0.058 | 0.073 |
| 3.12 | 0.034 | 0.055 | 0.055 | 0.060 | 0.070 | 0.083 |
| 3.38 | 0.051 | 0.062 | 0.065 | 0.070 | 0.079 | 0.090 |
| 3.62 | 0.063 | 0.070 | 0.074 | 0.082 | 0.085 | 0.094 |
| 3.88 | 0.073 | 0.074 | 0.083 | 0.092 | 0.091 | 0.100 |
| 4.12 | 0.087 | 0.082 | 0.095 | 0.102 | 0.100 | 0.108 |
| 4.38 | 0.108 | 0.100 | 0.106 | 0.112 | 0.110 | 0.115 |
| 4.62 | 0.115 | 0.111 | 0.108 | 0.112 | 0.114 | 0.119 |
| 4.88 | 0.113 | 0.118 | 0.111 | 0.112 | 0.112 | 0.118 |
| 5.12 | 0.111 | 0.130 | 0.116 | 0.113 | 0.110 | 0.115 |
| 5.38 | 0.147 | 0.135 | 0.111 | 0.109 | 0.109 | 0.111 |
| 5.62 | 0.097 | 0.119 | 0.101 | 0.108 | 0.105 | 0.104 |
| 5.88 | 0.110 | 0.094 | 0.092 | 0.105 | 0.099 | 0.098 |
| 6.12 | 0.078 | 0.079 | 0.086 | 0.096 | 0.094 | 0.093 |
| 6.38 | 0.068 | 0.074 | 0.079 | 0.088 | 0.089 | 0.090 |
| 6.62 | 0.067 | 0.066 | 0.072 | 0.084 | 0.085 | 0.088 |
| 6.88 | 0.051 | 0.055 | 0.072 | 0.086 | 0.084 | 0.089 |
| 7.12 | 0.039 | 0.057 | 0.087 | 0.090 | 0.088 | 0.092 |
| 7.38 | 0.050 | 0.093 | 0.108 | 0.094 | 0.092 | 0.098 |
| 7.62 | 0.117 | 0.128 | 0.115 | 0.096 | 0.093 | 0.101 |
| 7.88 | 0.146 | 0.127 | 0.108 | 0.097 | 0.094 | 0.105 |
| 8.12 | 0.118 | 0.118 | 0.099 | 0.100 | 0.101 | 0.114 |
| 8.38 | 0.103 | 0.107 | 0.095 | 0.104 | 0.112 | 0.122 |
| 8.62 | 0.099 | 0.089 | 0.104 | 0.110 | 0.121 | 0.124 |
| 8.88 | 0.055 | 0.097 | 0.130 | 0.123 | 0.128 | 0.120 |
| 9.12 | 0.094 | 0.132 | 0.153 | 0.134 | 0.136 | 0.116 |
| 9.38 | 0.173 | 0.165 | 0.161 | 0.135 | 0.140 | 0.114 |
| 9.62 | 0.192 | 0.172 | 0.158 | 0.135 | 0.137 | 0.106 |
| 9.88 | 0.199 | 0.154 | 0.156 | 0.139 | 0.130 | 0.092 |
| 10.12 | 0.137 | 0.158 | 0.157 | 0.139 | 0.118 | 0.079 |
| 10.38 | 0.195 | 0.171 | 0.143 | 0.125 | 0.102 | 0.069 |
| 10.62 | 0.193 | 0.156 | 0.106 | 0.101 | 0.083 | 0.058 |
| 10.88 | 0.160 | 0.100 | 0.077 | 0.081 | 0.068 | 0.048 |
| 11.12 | 0.067 | 0.055 | 0.068 | 0.062 | 0.053 | 0.041 |
| 11.38 | 0.015 | 0.057 | 0.063 | 0.046 | 0.041 | 0.034 |
| 11.62 | 0.064 | 0.061 | 0.050 | 0.035 | 0.033 | 0.028 |
| 11.88 | 0.085 | 0.044 | 0.032 | 0.027 | 0.027 | 0.023 |
| 12.12 | 0.041 | 0.025 | 0.020 | 0.021 | 0.021 | 0.019 |
| 12.38 | 0.034 | 0.013 | 0.013 | 0.017 | 0.018 | 0.016 |
| 12.62 | 0.003 | 0.007 | 0.011 | 0.014 | 0.015 | 0.015 |
| 12.88 | 0.000 | 0.005 | 0.009 | 0.011 | 0.012 | 0.013 |
| 13.12 | 0.000 | 0.004 | 0.007 | 0.010 | 0.011 | 0.011 |
| 13.38 | 0.000 | 0.003 | 0.006 | 0.008 | 0.009 | 0.010 |
| 13.62 | 0.000 | 0.003 | 0.005 | 0.007 | 0.008 | 0.009 |
| 13.88 | 0.000 | 0.002 | 0.005 | 0.006 | 0.008 | 0.009 |
| 14.12 | 0.000 | 0.002 | 0.004 | 0.006 | 0.007 | 0.008 |

The spectrum of Ti in 1/THz, smoothed by a Gaussian of σ = 0.15 THz, up to 14.1 THz and without the empty rows:

| THz | Harmonic | 300 K | 675 K | 1050 K | 1400 K | 1775 K |
| --- | --- | --- | --- | --- | --- | --- |
| 0.12 | 0.006 | 0.001 | 0.001 | 0.003 | 0.003 | 0.005 |
| 0.38 | 0.004 | 0.004 | 0.002 | 0.006 | 0.005 | 0.007 |
| 0.62 | 0.006 | 0.006 | 0.004 | 0.009 | 0.008 | 0.010 |
| 0.88 | 0.007 | 0.007 | 0.007 | 0.012 | 0.012 | 0.015 |
| 1.12 | 0.010 | 0.010 | 0.012 | 0.017 | 0.017 | 0.021 |
| 1.38 | 0.015 | 0.016 | 0.018 | 0.022 | 0.022 | 0.028 |
| 1.62 | 0.023 | 0.021 | 0.025 | 0.024 | 0.027 | 0.037 |
| 1.88 | 0.023 | 0.023 | 0.027 | 0.027 | 0.031 | 0.046 |
| 2.12 | 0.027 | 0.027 | 0.031 | 0.033 | 0.038 | 0.056 |
| 2.38 | 0.032 | 0.033 | 0.039 | 0.042 | 0.047 | 0.072 |
| 2.62 | 0.041 | 0.045 | 0.052 | 0.056 | 0.063 | 0.089 |
| 2.88 | 0.048 | 0.060 | 0.067 | 0.071 | 0.087 | 0.105 |
| 3.12 | 0.057 | 0.080 | 0.084 | 0.091 | 0.116 | 0.126 |
| 3.38 | 0.102 | 0.106 | 0.107 | 0.109 | 0.133 | 0.144 |
| 3.62 | 0.132 | 0.128 | 0.125 | 0.121 | 0.138 | 0.152 |
| 3.88 | 0.138 | 0.132 | 0.135 | 0.129 | 0.146 | 0.158 |
| 4.12 | 0.125 | 0.126 | 0.145 | 0.141 | 0.159 | 0.171 |
| 4.38 | 0.151 | 0.130 | 0.154 | 0.153 | 0.173 | 0.186 |
| 4.62 | 0.157 | 0.144 | 0.159 | 0.161 | 0.192 | 0.192 |
| 4.88 | 0.173 | 0.165 | 0.175 | 0.177 | 0.208 | 0.195 |
| 5.12 | 0.175 | 0.194 | 0.197 | 0.201 | 0.211 | 0.202 |
| 5.38 | 0.187 | 0.214 | 0.202 | 0.215 | 0.205 | 0.203 |
| 5.62 | 0.188 | 0.214 | 0.198 | 0.216 | 0.196 | 0.192 |
| 5.88 | 0.182 | 0.201 | 0.199 | 0.210 | 0.187 | 0.178 |
| 6.12 | 0.189 | 0.195 | 0.206 | 0.202 | 0.180 | 0.162 |
| 6.38 | 0.201 | 0.205 | 0.208 | 0.190 | 0.166 | 0.138 |
| 6.62 | 0.221 | 0.202 | 0.187 | 0.170 | 0.144 | 0.112 |
| 6.88 | 0.192 | 0.166 | 0.151 | 0.141 | 0.116 | 0.091 |
| 7.12 | 0.141 | 0.124 | 0.118 | 0.108 | 0.090 | 0.077 |
| 7.38 | 0.104 | 0.104 | 0.097 | 0.085 | 0.072 | 0.069 |
| 7.62 | 0.087 | 0.095 | 0.083 | 0.070 | 0.061 | 0.062 |
| 7.88 | 0.095 | 0.080 | 0.069 | 0.060 | 0.054 | 0.058 |
| 8.12 | 0.070 | 0.067 | 0.057 | 0.056 | 0.052 | 0.057 |
| 8.38 | 0.055 | 0.058 | 0.049 | 0.052 | 0.052 | 0.056 |
| 8.62 | 0.052 | 0.044 | 0.046 | 0.050 | 0.051 | 0.053 |
| 8.88 | 0.028 | 0.040 | 0.049 | 0.050 | 0.051 | 0.051 |
| 9.12 | 0.035 | 0.047 | 0.052 | 0.052 | 0.052 | 0.050 |
| 9.38 | 0.051 | 0.054 | 0.054 | 0.052 | 0.053 | 0.048 |
| 9.62 | 0.061 | 0.056 | 0.055 | 0.052 | 0.054 | 0.044 |
| 9.88 | 0.064 | 0.052 | 0.056 | 0.056 | 0.052 | 0.038 |
| 10.12 | 0.045 | 0.057 | 0.058 | 0.057 | 0.048 | 0.033 |
| 10.38 | 0.070 | 0.065 | 0.054 | 0.051 | 0.040 | 0.028 |
| 10.62 | 0.072 | 0.060 | 0.040 | 0.040 | 0.032 | 0.024 |
| 10.88 | 0.064 | 0.039 | 0.028 | 0.031 | 0.025 | 0.020 |
| 11.12 | 0.028 | 0.020 | 0.023 | 0.023 | 0.019 | 0.016 |
| 11.38 | 0.005 | 0.017 | 0.021 | 0.017 | 0.015 | 0.013 |
| 11.62 | 0.017 | 0.017 | 0.016 | 0.013 | 0.012 | 0.011 |
| 11.88 | 0.024 | 0.012 | 0.010 | 0.010 | 0.010 | 0.009 |
| 12.12 | 0.009 | 0.006 | 0.006 | 0.007 | 0.008 | 0.008 |
| 12.38 | 0.006 | 0.003 | 0.004 | 0.006 | 0.006 | 0.007 |
| 12.62 | 0.001 | 0.002 | 0.003 | 0.005 | 0.005 | 0.006 |
| 12.88 | 0.000 | 0.002 | 0.003 | 0.004 | 0.005 | 0.005 |
| 13.12 | 0.000 | 0.001 | 0.003 | 0.003 | 0.004 | 0.005 |
| 13.38 | 0.000 | 0.001 | 0.002 | 0.003 | 0.004 | 0.004 |
| 13.62 | 0.000 | 0.001 | 0.002 | 0.003 | 0.003 | 0.004 |
| 13.88 | 0.000 | 0.001 | 0.002 | 0.002 | 0.003 | 0.004 |
| 14.12 | 0.000 | 0.001 | 0.001 | 0.002 | 0.003 | 0.003 |

The spectrum of Ba in 1/THz, smoothed by a Gaussian of σ = 0.15 THz, up to 14.1 THz and without the empty rows:

| THz | Harmonic | 300 K | 675 K | 1050 K | 1400 K | 1775 K |
| --- | --- | --- | --- | --- | --- | --- |
| 0.12 | 0.018 | 0.020 | 0.020 | 0.105 | 0.145 | 0.195 |
| 0.38 | 0.042 | 0.067 | 0.067 | 0.170 | 0.195 | 0.238 |
| 0.62 | 0.127 | 0.155 | 0.167 | 0.256 | 0.264 | 0.295 |
| 0.88 | 0.236 | 0.264 | 0.311 | 0.340 | 0.341 | 0.361 |
| 1.12 | 0.369 | 0.359 | 0.426 | 0.412 | 0.411 | 0.406 |
| 1.38 | 0.442 | 0.417 | 0.462 | 0.449 | 0.446 | 0.424 |
| 1.62 | 0.475 | 0.457 | 0.475 | 0.444 | 0.445 | 0.425 |
| 1.88 | 0.491 | 0.500 | 0.496 | 0.428 | 0.429 | 0.401 |
| 2.12 | 0.527 | 0.517 | 0.490 | 0.406 | 0.386 | 0.344 |
| 2.38 | 0.517 | 0.462 | 0.412 | 0.334 | 0.290 | 0.254 |
| 2.62 | 0.355 | 0.323 | 0.264 | 0.214 | 0.179 | 0.162 |
| 2.88 | 0.162 | 0.168 | 0.134 | 0.115 | 0.106 | 0.100 |
| 3.12 | 0.056 | 0.079 | 0.070 | 0.068 | 0.068 | 0.067 |
| 3.38 | 0.036 | 0.049 | 0.045 | 0.047 | 0.048 | 0.047 |
| 3.62 | 0.031 | 0.035 | 0.031 | 0.034 | 0.034 | 0.034 |
| 3.88 | 0.021 | 0.023 | 0.023 | 0.024 | 0.025 | 0.025 |
| 4.12 | 0.014 | 0.016 | 0.018 | 0.017 | 0.019 | 0.019 |
| 4.38 | 0.012 | 0.012 | 0.014 | 0.014 | 0.015 | 0.015 |
| 4.62 | 0.009 | 0.011 | 0.011 | 0.011 | 0.012 | 0.013 |
| 4.88 | 0.008 | 0.009 | 0.009 | 0.009 | 0.010 | 0.011 |
| 5.12 | 0.007 | 0.009 | 0.008 | 0.008 | 0.008 | 0.009 |
| 5.38 | 0.008 | 0.008 | 0.006 | 0.006 | 0.007 | 0.007 |
| 5.62 | 0.004 | 0.006 | 0.005 | 0.006 | 0.006 | 0.006 |
| 5.88 | 0.005 | 0.004 | 0.004 | 0.005 | 0.005 | 0.005 |
| 6.12 | 0.002 | 0.003 | 0.003 | 0.004 | 0.004 | 0.004 |
| 6.38 | 0.002 | 0.002 | 0.003 | 0.003 | 0.003 | 0.004 |
| 6.62 | 0.001 | 0.002 | 0.002 | 0.003 | 0.003 | 0.003 |
| 6.88 | 0.001 | 0.001 | 0.002 | 0.002 | 0.002 | 0.003 |
| 7.12 | 0.001 | 0.001 | 0.002 | 0.002 | 0.002 | 0.002 |
| 7.38 | 0.001 | 0.001 | 0.002 | 0.002 | 0.002 | 0.002 |
| 7.62 | 0.001 | 0.002 | 0.001 | 0.001 | 0.001 | 0.002 |
| 7.88 | 0.001 | 0.001 | 0.001 | 0.001 | 0.001 | 0.002 |
| 8.12 | 0.001 | 0.001 | 0.001 | 0.001 | 0.001 | 0.001 |
| 8.38 | 0.001 | 0.001 | 0.001 | 0.001 | 0.001 | 0.001 |
| 8.62 | 0.001 | 0.001 | 0.001 | 0.001 | 0.001 | 0.001 |
| 8.88 | 0.000 | 0.000 | 0.001 | 0.001 | 0.001 | 0.001 |
| 9.12 | 0.000 | 0.000 | 0.001 | 0.001 | 0.001 | 0.001 |
| 9.38 | 0.000 | 0.000 | 0.001 | 0.001 | 0.001 | 0.001 |
| 9.62 | 0.000 | 0.000 | 0.000 | 0.001 | 0.001 | 0.001 |
| 9.88 | 0.000 | 0.000 | 0.000 | 0.000 | 0.000 | 0.001 |

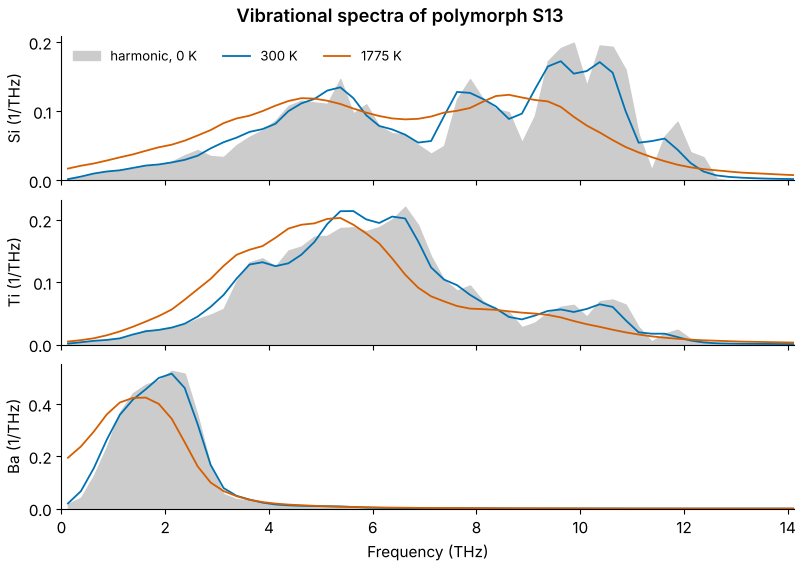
Each element's vibrational spectrum in polymorph S13, from its velocities at 300 and 1775 K, over the harmonic spectrum of the same box at 0 K (grey). Each curve has an area of 1.

Each element's mean frequency is the first moment of its spectrum before smoothing, from 0.2 THz to a quarter above the highest harmonic mode. Broad tails count in it, so it can rise while the peaks fall. The table has it in THz, with the error from the scatter between parts of the run, and its change from the harmonic one.

| Element | Harmonic | 300 K | 675 K | 1050 K | 1400 K | 1775 K |
| --- | --- | --- | --- | --- | --- | --- |
| Si | 7.60 | 7.45 ± 0.03 (−2.0%) | 7.36 ± 0.04 (−3.1%) | 7.15 ± 0.03 (−5.9%) | 7.02 ± 0.04 (−7.7%) | 6.62 ± 0.03 (−13.0%) |
| Ti | 6.16 | 6.10 ± 0.03 (−1.0%) | 6.00 ± 0.02 (−2.6%) | 5.94 ± 0.03 (−3.5%) | 5.76 ± 0.03 (−6.5%) | 5.52 ± 0.02 (−10.4%) |
| Ba | 1.92 | 1.93 ± 0.02 (+0.2%) | 1.86 ± 0.02 (−3.3%) | 1.75 ± 0.02 (−9.1%) | 1.72 ± 0.02 (−10.7%) | 1.67 ± 0.02 (−13.0%) |

Further known sources of error: the dynamics' short sampling or drift.
